# Isotope shifts of the vibrations: Nb2V6SnO21, polymorph S2389

The nominal charges in Nb2V6SnO21 are Nb +5, V +5, Sn +2 and O -2.

The modes are from r²SCAN+rVV10 with a Hubbard U of 5.39 eV on V, in our DFT code. The log of the vibrations tells of the spins and the U.

Changing an isotope changes the masses and leaves the force constants alone, so the shifts show which atoms each line belongs to. The dynamical matrix was built again from the force constants that were calculated for the vibrations at Γ, with each of the elements below in turn given another mass, and modes were paired by the overlap of their eigenvectors. A star marks a pair whose squared overlap is under 0.7, where the new mass mixes neighbouring modes and the shift means little. The masses are physical constants.

| Element | Usual mass (amu) | Substituted mass (amu) |
| --- | --- | --- |
| O | 15.999 | 17.999 |
| Sn | 118.710 | 123.905 |

| cm⁻¹ | Symmetry | O's share (%), and shift with ¹⁸O (cm⁻¹) | Sn's share (%), and shift with ¹²⁴Sn (cm⁻¹) |
| --- | --- | --- | --- |
| 53.8 | A | 42, -1.38 | 20, -0.24 |
| 60.5 | A | 44, -1.59 | 12, -0.16 |
| 63.2 | A | 45, -1.72 | 14, -0.19 |
| 66.9 | A | 44, -1.86 | 17, -0.26 |
| 68.7 | A | 48, -1.97 | 2, -0.02 |
| 73.9 | A | 41, -1.82 | 23, -0.36 |
| 77.8 | A | 53, -2.56 | 3, -0.05 |
| 80.4 | A | 43, -1.93 | 9, -0.16 |
| 81.5 | A | 69, -3.43 | 6, -0.11 |
| 83.5 | A | 44, -2.07 | 7, -0.12 |
| 86.2 | A | 49, -2.51 | 2, -0.05 |
| 91.2 | A | 47, -2.60 | 11, -0.22 |
| 96.2 | A | 52, -2.57* | 11, -0.35 |
| 96.3 | A | 54, -3.54* | 7, -0.04 |
| 98.0 | A | 48, -2.86 | 6, -0.12 |
| 101.8 | A | 46, -2.85 | 3, -0.06 |
| 105.3 | A | 52, -3.28 | 2, -0.05 |
| 111.6 | A | 57, -3.97 | 8, -0.24 |
| 112.5 | A | 46, -2.98 | 16, -0.35 |
| 117.8 | A | 62, -4.32 | 3, -0.07 |
| 122.0 | A | 62, -4.43 | 2, -0.06 |
| 125.1 | A | 54, -4.03 | 8, -0.23 |
| 127.7 | A | 64, -4.87 | 2, -0.04 |
| 131.4 | A | 69, -5.32 | 3, -0.08 |
| 132.6 | A | 69, -5.26 | 1, -0.04 |
| 136.3 | A | 68, -5.35 | 2, -0.04 |
| 139.2 | A | 60, -5.16 | 5, -0.15 |
| 140.8 | A | 62, -4.93 | 9, -0.27 |
| 142.8 | A | 59, -5.00 | 5, -0.17 |
| 146.3 | A | 68, -5.91 | 4, -0.11 |
| 153.9 | A | 68, -6.24 | 2, -0.05 |
| 157.3 | A | 81, -7.37 | 1, -0.04 |
| 159.3 | A | 81, -7.52 | 7, -0.26 |
| 161.5 | A | 72, -6.79 | 14, -0.47 |
| 163.5 | A | 79, -7.50 | 8, -0.26 |
| 166.0 | A | 85, -8.32 | 0, -0.01 |
| 167.9 | A | 77, -7.45 | 3, -0.12 |
| 173.4 | A | 81, -8.02 | 4, -0.14 |
| 174.3 | A | 84, -8.50 | 2, -0.08 |
| 176.8 | A | 70, -7.25 | 11, -0.41 |
| 181.4 | A | 72, -7.59 | 7, -0.27 |
| 185.2 | A | 74, -8.01 | 9, -0.36 |
| 189.6 | A | 71, -7.82 | 4, -0.15 |
| 192.7 | A | 64, -7.42* | 10, -0.41 |
| 194.2 | A | 78, -8.60* | 6, -0.23 |
| 197.7 | A | 72, -8.58 | 5, -0.21 |
| 199.1 | A | 68, -8.04 | 5, -0.21 |
| 203.7 | A | 74, -8.51 | 4, -0.17 |
| 206.4 | A | 79, -9.45 | 3, -0.13 |
| 209.8 | A | 76, -9.15 | 4, -0.17 |
| 213.4 | A | 77, -9.65 | 4, -0.20 |
| 215.3 | A | 76, -9.43 | 5, -0.26 |
| 216.7 | A | 66, -8.47 | 11, -0.52 |
| 221.5 | A | 70, -8.83 | 7, -0.33 |
| 223.9 | A | 72, -9.39 | 5, -0.24 |
| 226.4 | A | 73, -9.63 | 2, -0.08 |
| 229.5 | A | 69, -9.12 | 4, -0.19 |
| 234.4 | A | 72, -10.05 | 3, -0.19 |
| 236.0 | A | 79, -10.89 | 1, -0.07 |
| 237.8 | A | 76, -10.56 | 2, -0.10 |
| 239.1 | A | 66, -9.03 | 2, -0.13 |
| 240.9 | A | 65, -8.84 | 9, -0.44 |
| 242.9 | A | 70, -9.87 | 4, -0.21 |
| 246.9 | A | 70, -10.28 | 4, -0.19 |
| 249.6 | A | 65, -9.62 | 10, -0.49 |
| 252.8 | A | 71, -10.27 | 6, -0.29 |
| 255.2 | A | 77, -11.05 | 3, -0.14 |
| 257.7 | A | 78, -11.50 | 2, -0.10 |
| 263.4 | A | 69, -10.74 | 2, -0.10 |
| 269.0 | A | 70, -11.52* | 3, -0.20 |
| 270.4 | A | 73, -11.03* | 3, -0.15 |
| 273.8 | A | 77, -12.13 | 1, -0.03 |
| 276.2 | A | 69, -11.10 | 10, -0.59 |
| 277.1 | A | 77, -12.45 | 2, -0.10 |
| 282.2 | A | 77, -12.35 | 1, -0.07 |
| 284.4 | A | 79, -12.85 | 2, -0.13 |
| 288.6 | A | 78, -13.73* | 5, -0.32 |
| 289.2 | A | 79, -12.50* | 1, -0.07 |
| 293.6 | A | 78, -13.16 | 3, -0.19 |
| 296.5 | A | 80, -13.68 | 1, -0.09 |
| 298.6 | A | 79, -13.65 | 2, -0.10 |
| 304.7 | A | 78, -14.20 | 1, -0.11 |
| 305.5 | A | 72, -13.23 | 4, -0.23 |
| 308.7 | A | 81, -14.49 | 1, -0.03 |
| 309.4 | A | 73, -13.07* | 2, -0.10 |
| 311.1 | A | 73, -13.41* | 2, -0.12 |
| 313.2 | A | 77, -13.56 | 1, -0.06 |
| 317.2 | A | 74, -13.09 | 3, -0.20 |
| 317.8 | A | 88, -16.41 | 0, -0.02 |
| 320.2 | A | 84, -15.29 | 0, -0.02 |
| 323.0 | A | 80, -14.80 | 1, -0.06 |
| 327.7 | A | 74, -13.73 | 1, -0.04 |
| 329.4 | A | 76, -14.68 | 0, -0.03 |
| 335.1 | A | 78, -15.14 | 1, -0.06 |
| 338.7 | A | 76, -14.58 | 1, -0.09 |
| 342.8 | A | 72, -14.81 | 2, -0.15 |
| 346.6 | A | 79, -15.78 | 1, -0.09 |
| 349.4 | A | 72, -15.47 | 6, -0.45 |
| 351.9 | A | 65, -11.20* | 8, -0.58 |
| 353.5 | A | 73, -15.99* | 1, -0.06 |
| 361.3 | A | 76, -16.12 | 2, -0.11 |
| 363.8 | A | 71, -14.44 | 0, -0.03 |
| 369.2 | A | 60, -12.64 | 1, -0.06 |
| 370.7 | A | 59, -12.33 | 0, -0.04 |
| 373.8 | A | 60, -12.69 | 2, -0.13 |
| 380.4 | A | 63, -13.98 | 0, -0.01 |
| 385.5 | A | 77, -18.22 | 0, -0.03 |
| 386.4 | A | 67, -15.09* | 0, -0.04 |
| 388.2 | A | 69, -16.13 | 0, -0.03 |
| 391.3 | A | 67, -12.62* | 0, -0.02 |
| 393.2 | A | 75, -17.52* | 0, -0.01 |
| 397.5 | A | 86, -20.41 | 1, -0.07 |
| 401.2 | A | 76, -17.41 | 1, -0.06 |
| 404.2 | A | 73, -17.25 | 2, -0.15 |
| 405.1 | A | 77, -17.58 | 1, -0.07 |
| 411.7 | A | 74, -16.70 | 0, -0.02 |
| 420.0 | A | 80, -19.67 | 1, -0.13 |
| 420.7 | A | 77, -17.27 | 2, -0.14 |
| 428.0 | A | 74, -17.67 | 1, -0.11 |
| 432.2 | A | 77, -19.25 | 1, -0.13 |
| 434.1 | A | 74, -18.25 | 5, -0.46 |
| 435.8 | A | 56, -14.69 | 0, -0.04 |
| 442.8 | A | 72, -18.31 | 3, -0.26 |
| 447.7 | A | 64, -18.07 | 2, -0.22 |
| 451.9 | A | 63, -15.10 | 2, -0.21 |
| 459.4 | A | 70, -17.60 | 7, -0.69 |
| 464.0 | A | 70, -18.65 | 7, -0.69 |
| 466.7 | A | 61, -14.96 | 1, -0.09 |
| 480.5 | A | 72, -19.57 | 13, -1.34 |
| 489.8 | A | 60, -16.48 | 9, -0.90 |
| 495.9 | A | 30, -7.29* | 1, -0.07 |
| 502.1 | A | 37, -7.38* | 1, -0.09 |
| 510.8 | A | 68, -23.71* | 1, -0.07 |
| 511.9 | A | 38, -9.85 | 2, -0.18 |
| 534.6 | A | 53, -15.47 | 0, -0.01 |
| 645.8 | A | 73, -26.52 | 0, 0.00 |
| 659.2 | A | 73, -27.34 | 0, -0.01 |
| 670.5 | A | 68, -25.93 | 0, -0.01 |
| 672.3 | A | 67, -25.29 | 0, -0.01 |
| 687.8 | A | 74, -28.82 | 0, 0.00 |
| 701.1 | A | 74, -29.07 | 0, 0.00 |
| 727.6 | A | 75, -30.91 | 0, 0.00 |
| 733.5 | A | 73, -30.54 | 0, 0.00 |
| 741.7 | A | 75, -31.95 | 0, -0.01 |
| 756.6 | A | 70, -30.39 | 0, 0.00 |
| 765.6 | A | 79, -33.88 | 0, 0.00 |
| 768.2 | A | 72, -31.18 | 0, 0.00 |
| 771.9 | A | 73, -31.99 | 0, -0.01 |
| 785.8 | A | 76, -34.37 | 0, -0.01 |
| 789.7 | A | 77, -34.20 | 0, -0.01 |
| 806.8 | A | 73, -33.03 | 0, -0.01 |
| 816.7 | A | 72, -33.01 | 0, -0.01 |
| 820.1 | A | 70, -32.51 | 0, 0.00 |
| 823.4 | A | 70, -32.41 | 0, 0.00 |
| 835.1 | A | 71, -33.36 | 0, -0.01 |
| 842.6 | A | 71, -33.93 | 0, 0.00 |
| 853.5 | A | 72, -34.91 | 0, -0.01 |
| 855.0 | A | 72, -34.81 | 0, -0.01 |
| 881.6 | A | 70, -35.19 | 0, 0.00 |
| 889.5 | A | 69, -34.97 | 0, 0.00 |
| 930.0 | A | 83, -43.82 | 0, -0.01 |
| 933.4 | A | 85, -44.71 | 0, -0.02 |
| 935.8 | A | 88, -46.85 | 0, -0.03 |
| 948.4 | A | 86, -46.13 | 0, -0.02 |
| 955.4 | A | 86, -46.73 | 0, -0.02 |
| 972.1 | A | 96, -53.44 | 0, 0.00 |
| 973.6 | A | 96, -53.41 | 0, -0.07 |
| 974.9 | A | 97, -53.79 | 0, -0.07 |
| 979.2 | A | 96, -53.78 | 0, -0.08 |
| 979.6 | A | 95, -53.31 | 0, -0.03 |
| 983.9 | A | 93, -52.10 | 0, -0.02 |
| 988.3 | A | 95, -53.90 | 0, -0.06 |
| 999.0 | A | 84, -47.42 | 0, -0.02 |
| 1004.2 | A | 84, -47.98 | 0, -0.01 |
| 1008.6 | A | 83, -46.77 | 0, 0.00 |
| 1015.1 | A | 78, -44.79 | 0, 0.00 |
| 1018.0 | A | 80, -45.72 | 0, -0.01 |

For a small change of mass, or a mode that the element dominates, and unless the mode mixes with a near one of its own symmetry, a shift is close to ω[√(1 − s(1 − m/m′)) − 1], where m and m′ are the two masses and s is the element's share of the kinetic energy. That is exact for a diatomic molecule, and for any mode to first order in the change of mass. For the mode at 988 cm⁻¹ (A) with ¹⁸O that is 988.3 × [√(1 − 0.951 × 0.1111) − 1] = -53.65 cm⁻¹, against -53.90 from the whole matrix. The shifts are harmonic, and leave out the change of volume and the disorder of a mixture of isotopes.

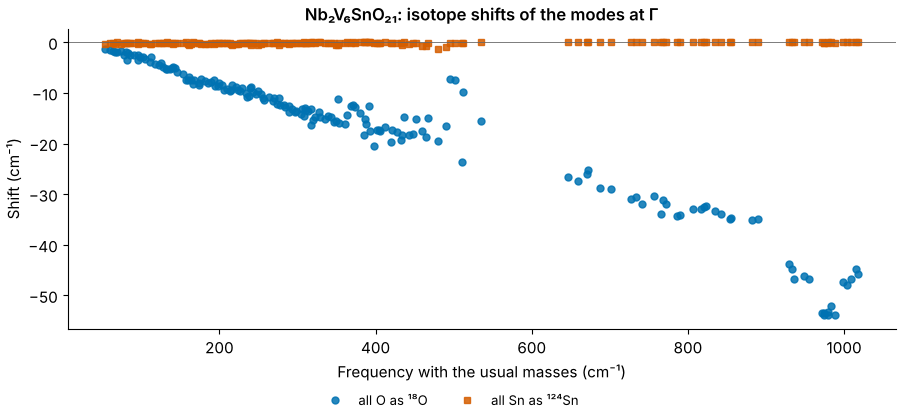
How far each real mode at Γ of polymorph S2389 of Nb2V6SnO21 moves when all atoms of one element are given another isotope's mass.
